# Isotope shifts of the vibrations: Au5I4Cl, polymorph F1

The nominal charges in Au5I4Cl are Au +1, I -1 and Cl -1.

## Ordering F1-219 (P1)

It stands for 35% of the polymorph at 300 K. Its modes are its own, so what follows isn't averaged with other orderings.

The modes are from r²SCAN+rVV10, in our DFT code.

Changing an isotope changes the masses and leaves the force constants alone, so the shifts show which atoms each line belongs to. The dynamical matrix was built again from the force constants that were calculated for the vibrations at Γ, with each of the elements below in turn given another mass, and modes were paired by the overlap of their eigenvectors. A star marks a pair whose squared overlap is under 0.7, where the new mass mixes neighbouring modes and the shift means little. The masses are physical constants.

| Element | Usual mass (amu) | Substituted mass (amu) |
| --- | --- | --- |
| Cl | 35.450 | 36.966 |

| cm⁻¹ | Symmetry | Cl's share (%), and shift with ³⁷Cl (cm⁻¹) |
| --- | --- | --- |
| 16.9 | A | 2, -0.01 |
| 17.2 | A | 3, -0.01 |
| 23.6 | A | 4, -0.02 |
| 25.5 | A | 4, -0.02 |
| 25.8 | A | 4, -0.02 |
| 26.5 | A | 4, -0.02 |
| 26.8 | A | 2, -0.01 |
| 27.7 | A | 2, -0.01 |
| 27.8 | A | 4, -0.02 |
| 28.2 | A | 2, -0.01 |
| 29.0 | A | 2, -0.01 |
| 31.1 | A | 2, -0.01 |
| 31.8 | A | 2, -0.01 |
| 32.0 | A | 1, -0.01 |
| 32.4 | A | 2, -0.01 |
| 32.9 | A | 1, -0.01 |
| 33.6 | A | 2, -0.02 |
| 34.0 | A | 2, -0.01 |
| 34.2 | A | 1, -0.01 |
| 35.0 | A | 2, -0.01 |
| 35.5 | A | 2, -0.01 |
| 36.3 | A | 2, -0.02 |
| 37.1 | A | 3, -0.02 |
| 37.9 | A | 3, -0.03 |
| 38.0 | A | 4, -0.03 |
| 39.8 | A | 0, 0.00 |
| 39.9 | A | 0, 0.00 |
| 40.7 | A | 1, 0.00 |
| 40.8 | A | 0, 0.00 |
| 42.0 | A | 0, 0.00 |
| 42.6 | A | 0, 0.00 |
| 43.6 | A | 1, -0.01 |
| 43.7 | A | 0, 0.00 |
| 44.6 | A | 1, -0.01 |
| 45.8 | A | 1, -0.01 |
| 45.9 | A | 2, -0.02 |
| 46.4 | A | 1, -0.01 |
| 47.4 | A | 1, -0.01 |
| 47.4 | A | 1, -0.01 |
| 48.0 | A | 1, -0.01 |
| 48.4 | A | 1, -0.01 |
| 48.8 | A | 1, -0.01 |
| 49.5 | A | 1, -0.01 |
| 51.1 | A | 1, -0.01 |
| 52.2 | A | 1, -0.01 |
| 53.3 | A | 0, 0.00 |
| 54.6 | A | 2, -0.02 |
| 55.6 | A | 1, -0.02 |
| 56.0 | A | 2, -0.02 |
| 57.7 | A | 1, -0.02 |
| 58.7 | A | 0, 0.00 |
| 60.4 | A | 1, -0.01 |
| 61.2 | A | 1, -0.01 |
| 61.4 | A | 0, -0.01 |
| 62.2 | A | 0, 0.00 |
| 62.4 | A | 1, -0.01 |
| 62.7 | A | 0, 0.00 |
| 64.5 | A | 0, 0.00 |
| 65.2 | A | 1, -0.01 |
| 65.3 | A | 1, -0.01 |
| 65.6 | A | 1, -0.01 |
| 65.8 | A | 1, -0.01 |
| 67.1 | A | 1, -0.02 |
| 67.3 | A | 1, -0.02 |
| 68.4 | A | 2, -0.02 |
| 69.2 | A | 2, -0.02 |
| 73.3 | A | 2, -0.03 |
| 76.8 | A | 0, 0.00 |
| 77.4 | A | 0, 0.00 |
| 77.6 | A | 0, 0.00 |
| 78.1 | A | 0, 0.00 |
| 78.6 | A | 0, 0.00 |
| 80.0 | A | 0, 0.00 |
| 93.9 | A | 90, -1.74 |
| 96.1 | A | 89, -1.77 |
| 97.9 | A | 89, -1.82 |
| 98.0 | A | 90, -1.84 |
| 102.3 | A | 3, -0.06 |
| 102.4 | A | 2, -0.04 |
| 113.8 | A | 2, -0.04 |
| 115.3 | A | 3, -0.07 |
| 115.7 | A | 3, -0.08 |
| 117.8 | A | 2, -0.05 |
| 121.2 | A | 1, -0.02 |
| 125.1 | A | 1, -0.03 |
| 128.3 | A | 3, -0.07 |
| 129.1 | A | 2, -0.05 |
| 138.5 | A | 4, -0.11 |
| 140.8 | A | 4, -0.12 |
| 146.2 | A | 10, -0.32 |
| 146.7 | A | 9, -0.29 |
| 152.0 | A | 4, -0.15 |
| 152.7 | A | 4, -0.12 |
| 157.2 | A | 13, -0.45 |
| 159.6 | A | 14, -0.48 |
| 164.6 | A | 8, -0.27 |
| 168.5 | A | 9, -0.35 |
| 169.1 | A | 9, -0.31 |
| 169.8 | A | 9, -0.35 |
| 179.2 | A | 4, -0.17 |
| 180.5 | A | 7, -0.29 |
| 181.6 | A | 4, -0.17 |
| 184.8 | A | 12, -0.51 |
| 186.7 | A | 2, -0.09 |
| 190.7 | A | 2, -0.10 |
| 193.1 | A | 2, -0.08 |
| 194.5 | A | 3, -0.12 |
| 196.8 | A | 1, -0.05 |
| 200.2 | A | 1, -0.05 |
| 210.0 | A | 57, -2.41 |
| 212.7 | A | 63, -2.71 |
| 214.5 | A | 63, -2.76 |
| 215.7 | A | 66, -2.87 |
| 280.7 | A | 82, -4.77 |
| 281.3 | A | 82, -4.79 |
| 283.3 | A | 83, -4.84 |
| 284.7 | A | 83, -4.85 |

For a small change of mass, or a mode that the element dominates, and unless the mode mixes with a near one of its own symmetry, a shift is close to ω[√(1 − s(1 − m/m′)) − 1], where m and m′ are the two masses and s is the element's share of the kinetic energy. That is exact for a diatomic molecule, and for any mode to first order in the change of mass. For the mode at 285 cm⁻¹ (A) with ³⁷Cl that is 284.7 × [√(1 − 0.826 × 0.0410) − 1] = -4.86 cm⁻¹, against -4.85 from the whole matrix. The shifts are harmonic, and leave out the change of volume and the disorder of a mixture of isotopes.

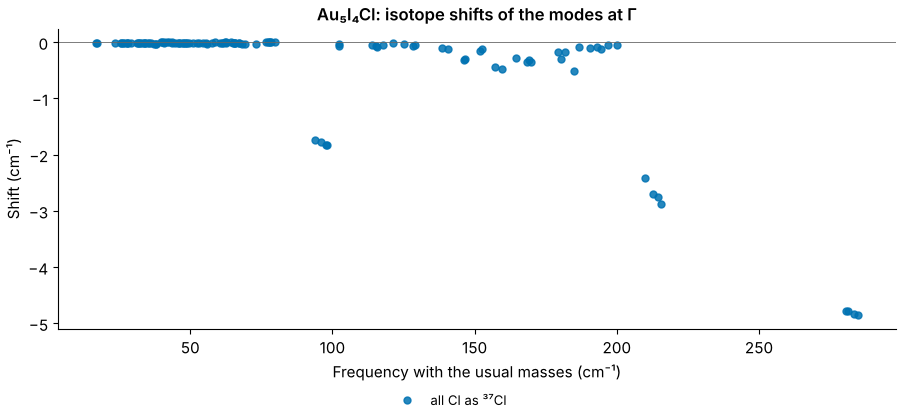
How far each real mode at Γ of ordering F1-219 (P1) moves when all atoms of one element are given another isotope's mass.

## Ordering F1-58 (P1)

It stands for 33% of the polymorph at 300 K. Its modes are its own, so what follows isn't averaged with other orderings.

The modes are from r²SCAN+rVV10, in our DFT code.

Changing an isotope changes the masses and leaves the force constants alone, so the shifts show which atoms each line belongs to. The dynamical matrix was built again from the force constants that were calculated for the vibrations at Γ, with each of the elements below in turn given another mass, and modes were paired by the overlap of their eigenvectors. A star marks a pair whose squared overlap is under 0.7, where the new mass mixes neighbouring modes and the shift means little. The masses are physical constants.

| Element | Usual mass (amu) | Substituted mass (amu) |
| --- | --- | --- |
| Cl | 35.450 | 36.966 |

| cm⁻¹ | Symmetry | Cl's share (%), and shift with ³⁷Cl (cm⁻¹) |
| --- | --- | --- |
| 17.1 | A | 2, -0.01 |
| 17.9 | A | 2, -0.01 |
| 23.0 | A | 4, -0.02 |
| 24.7 | A | 5, -0.03 |
| 25.4 | A | 1, -0.01 |
| 26.1 | A | 3, -0.02 |
| 26.8 | A | 4, -0.02 |
| 27.7 | A | 4, -0.02 |
| 28.4 | A | 2, -0.01 |
| 29.2 | A | 3, -0.02 |
| 29.5 | A | 1, -0.01 |
| 29.9 | A | 3, -0.02 |
| 31.2 | A | 1, 0.00 |
| 32.0 | A | 2, -0.02 |
| 32.1 | A | 2, -0.01 |
| 33.0 | A | 1, -0.01 |
| 33.8 | A | 1, -0.01 |
| 33.9 | A | 2, -0.01 |
| 34.0 | A | 1, -0.01 |
| 34.8 | A | 3, -0.02 |
| 34.9 | A | 1, 0.00 |
| 35.8 | A | 2, -0.01 |
| 37.1 | A | 2, -0.01 |
| 37.8 | A | 2, -0.02 |
| 38.4 | A | 2, -0.01 |
| 39.6 | A | 1, -0.01 |
| 40.0 | A | 5, -0.04 |
| 41.0 | A | 1, -0.01 |
| 41.9 | A | 0, 0.00 |
| 42.8 | A | 0, 0.00 |
| 43.5 | A | 1, -0.01 |
| 44.0 | A | 0, 0.00 |
| 44.1 | A | 0, 0.00 |
| 44.2 | A | 1, -0.01 |
| 45.4 | A | 0, 0.00 |
| 46.0 | A | 0, 0.00 |
| 47.0 | A | 2, -0.02 |
| 47.4 | A | 3, -0.03 |
| 47.8 | A | 1, -0.01 |
| 48.5 | A | 2, -0.02 |
| 49.3 | A | 2, -0.02 |
| 50.3 | A | 0, 0.00 |
| 51.3 | A | 1, -0.02 |
| 52.1 | A | 1, -0.01 |
| 53.0 | A | 0, -0.01 |
| 53.3 | A | 1, -0.01 |
| 54.3 | A | 1, -0.01 |
| 55.9 | A | 1, -0.01 |
| 57.0 | A | 1, -0.01 |
| 58.3 | A | 0, 0.00 |
| 59.5 | A | 1, -0.01 |
| 60.2 | A | 1, -0.01 |
| 61.1 | A | 1, -0.02 |
| 61.5 | A | 0, 0.00 |
| 62.0 | A | 0, 0.00 |
| 62.4 | A | 0, 0.00 |
| 62.5 | A | 0, 0.00 |
| 63.2 | A | 0, 0.00 |
| 63.7 | A | 1, -0.01 |
| 64.3 | A | 0, 0.00 |
| 65.3 | A | 1, -0.02 |
| 66.0 | A | 1, -0.01 |
| 67.2 | A | 1, -0.02 |
| 68.0 | A | 2, -0.03 |
| 68.9 | A | 1, -0.02 |
| 69.1 | A | 2, -0.03 |
| 72.6 | A | 2, -0.03 |
| 73.4 | A | 0, 0.00 |
| 74.1 | A | 0, 0.00 |
| 75.4 | A | 0, 0.00 |
| 79.7 | A | 0, 0.00 |
| 80.1 | A | 0, 0.00 |
| 81.5 | A | 0, 0.00 |
| 92.9 | A | 87, -1.67 |
| 95.9 | A | 92, -1.84 |
| 97.4 | A | 54, -1.54 |
| 97.9 | A | 89, -1.82 |
| 98.4 | A | 37, -0.29 |
| 107.0 | A | 4, -0.08 |
| 109.9 | A | 0, -0.01 |
| 113.7 | A | 3, -0.06 |
| 118.1 | A | 4, -0.09 |
| 119.7 | A | 1, -0.02 |
| 121.1 | A | 2, -0.04 |
| 122.8 | A | 2, -0.04 |
| 129.2 | A | 1, -0.02 |
| 134.8 | A | 4, -0.11 |
| 135.9 | A | 3, -0.08 |
| 143.8 | A | 14, -0.43 |
| 144.5 | A | 2, -0.06 |
| 148.4 | A | 9, -0.31 |
| 149.3 | A | 5, -0.17 |
| 151.8 | A | 7, -0.23 |
| 159.1 | A | 4, -0.13 |
| 161.6 | A | 9, -0.33 |
| 162.9 | A | 11, -0.40 |
| 167.7 | A | 18, -0.65 |
| 171.6 | A | 3, -0.10 |
| 174.7 | A | 11, -0.43 |
| 175.3 | A | 10, -0.37 |
| 176.4 | A | 5, -0.21 |
| 183.0 | A | 1, -0.05 |
| 187.3 | A | 4, -0.15 |
| 188.0 | A | 10, -0.42 |
| 188.5 | A | 4, -0.15 |
| 192.5 | A | 1, -0.03 |
| 195.7 | A | 2, -0.08 |
| 196.4 | A | 1, -0.07 |
| 199.8 | A | 1, -0.06 |
| 211.0 | A | 59, -2.50 |
| 213.1 | A | 63, -2.73 |
| 213.6 | A | 64, -2.79 |
| 217.7 | A | 65, -2.85 |
| 281.0 | A | 82, -4.78 |
| 282.8 | A | 83, -4.83 |
| 283.2 | A | 82, -4.81 |
| 287.6 | A | 83, -4.91 |

For a small change of mass, or a mode that the element dominates, and unless the mode mixes with a near one of its own symmetry, a shift is close to ω[√(1 − s(1 − m/m′)) − 1], where m and m′ are the two masses and s is the element's share of the kinetic energy. That is exact for a diatomic molecule, and for any mode to first order in the change of mass. For the mode at 288 cm⁻¹ (A) with ³⁷Cl that is 287.6 × [√(1 − 0.828 × 0.0410) − 1] = -4.92 cm⁻¹, against -4.91 from the whole matrix. The shifts are harmonic, and leave out the change of volume and the disorder of a mixture of isotopes.

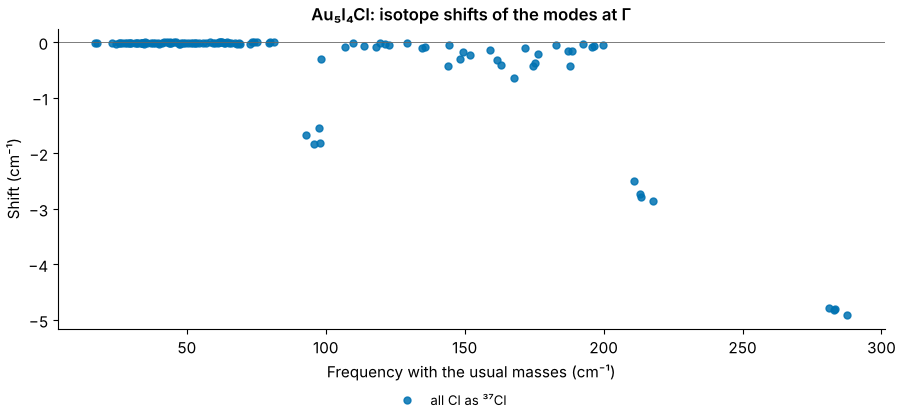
How far each real mode at Γ of ordering F1-58 (P1) moves when all atoms of one element are given another isotope's mass.

## Ordering F1-128 (P1)

It stands for 19% of the polymorph at 300 K. Its modes are its own, so what follows isn't averaged with other orderings.

The modes are from r²SCAN+rVV10, in our DFT code.

Changing an isotope changes the masses and leaves the force constants alone, so the shifts show which atoms each line belongs to. The dynamical matrix was built again from the force constants that were calculated for the vibrations at Γ, with each of the elements below in turn given another mass, and modes were paired by the overlap of their eigenvectors. A star marks a pair whose squared overlap is under 0.7, where the new mass mixes neighbouring modes and the shift means little. The masses are physical constants.

| Element | Usual mass (amu) | Substituted mass (amu) |
| --- | --- | --- |
| Cl | 35.450 | 36.966 |

| cm⁻¹ | Symmetry | Cl's share (%), and shift with ³⁷Cl (cm⁻¹) |
| --- | --- | --- |
| 17.0 | A | 3, -0.01 |
| 17.4 | A | 2, -0.01 |
| 22.3 | A | 6, -0.03 |
| 23.3 | A | 5, -0.03 |
| 26.0 | A | 2, -0.01 |
| 26.3 | A | 2, -0.01 |
| 26.8 | A | 4, -0.02 |
| 27.4 | A | 2, -0.01 |
| 28.2 | A | 3, -0.02 |
| 28.6 | A | 1, -0.01 |
| 29.5 | A | 2, -0.01 |
| 30.5 | A | 3, -0.02 |
| 30.9 | A | 2, -0.01 |
| 32.0 | A | 1, -0.01 |
| 32.6 | A | 2, -0.01 |
| 33.0 | A | 1, -0.01 |
| 33.4 | A | 1, -0.01 |
| 33.6 | A | 1, -0.01 |
| 33.9 | A | 2, -0.01 |
| 34.3 | A | 2, -0.01 |
| 35.7 | A | 2, -0.01 |
| 36.1 | A | 1, -0.01 |
| 36.5 | A | 3, -0.02 |
| 37.6 | A | 2, -0.01 |
| 38.4 | A | 3, -0.02 |
| 38.8 | A | 3, -0.02 |
| 39.0 | A | 1, 0.00 |
| 40.1 | A | 1, -0.01 |
| 41.6 | A | 0, 0.00 |
| 43.6 | A | 0, 0.00 |
| 43.8 | A | 0, 0.00 |
| 44.5 | A | 1, -0.01 |
| 44.6 | A | 0, 0.00 |
| 45.0 | A | 1, -0.01 |
| 45.0 | A | 1, -0.01 |
| 46.3 | A | 2, -0.02 |
| 46.7 | A | 1, -0.01 |
| 47.3 | A | 1, -0.01 |
| 47.9 | A | 1, -0.01 |
| 48.4 | A | 2, -0.02 |
| 48.9 | A | 1, -0.01 |
| 49.1 | A | 1, -0.01 |
| 51.0 | A | 1, -0.01 |
| 51.3 | A | 1, -0.02 |
| 52.8 | A | 0, 0.00 |
| 53.5 | A | 1, -0.01 |
| 54.3 | A | 1, -0.02 |
| 55.8 | A | 1, -0.01 |
| 56.1 | A | 1, -0.01 |
| 58.3 | A | 0, 0.00 |
| 59.1 | A | 1, -0.01 |
| 59.9 | A | 2, -0.02 |
| 60.4 | A | 1, -0.01 |
| 61.5 | A | 0, -0.01 |
| 61.6 | A | 0, -0.01 |
| 62.0 | A | 0, 0.00 |
| 63.1 | A | 0, 0.00 |
| 63.3 | A | 0, 0.00 |
| 64.3 | A | 1, -0.02 |
| 65.0 | A | 0, 0.00 |
| 65.2 | A | 1, -0.02 |
| 66.0 | A | 1, -0.01 |
| 66.1 | A | 1, -0.01 |
| 68.0 | A | 1, -0.02 |
| 68.3 | A | 2, -0.03 |
| 71.6 | A | 2, -0.03 |
| 73.8 | A | 2, -0.03 |
| 76.4 | A | 0, 0.00 |
| 76.6 | A | 0, 0.00 |
| 77.4 | A | 0, 0.00 |
| 77.5 | A | 0, 0.00 |
| 78.3 | A | 0, 0.00 |
| 79.0 | A | 0, 0.00 |
| 92.9 | A | 86, -1.66 |
| 96.3 | A | 91, -1.82 |
| 97.0 | A | 89, -1.79 |
| 98.8 | A | 90, -1.84 |
| 101.5 | A | 2, -0.04 |
| 102.5 | A | 2, -0.04 |
| 112.1 | A | 2, -0.05 |
| 114.4 | A | 4, -0.09 |
| 115.8 | A | 4, -0.09 |
| 118.1 | A | 2, -0.04 |
| 122.1 | A | 1, -0.01 |
| 123.5 | A | 1, -0.03 |
| 129.8 | A | 1, -0.04 |
| 131.5 | A | 3, -0.07 |
| 140.9 | A | 3, -0.10 |
| 141.1 | A | 4, -0.11 |
| 144.1 | A | 13, -0.42 |
| 146.7 | A | 10, -0.31 |
| 151.2 | A | 3, -0.10 |
| 153.1 | A | 3, -0.12 |
| 156.9 | A | 12, -0.42 |
| 160.8 | A | 12, -0.43 |
| 166.6 | A | 7, -0.24 |
| 168.0 | A | 10, -0.38 |
| 168.7 | A | 10, -0.37 |
| 172.4 | A | 16, -0.60 |
| 176.7 | A | 3, -0.12 |
| 178.9 | A | 5, -0.18 |
| 183.3 | A | 4, -0.18 |
| 184.3 | A | 13, -0.51 |
| 186.2 | A | 2, -0.08 |
| 190.4 | A | 2, -0.09 |
| 192.7 | A | 2, -0.08 |
| 194.9 | A | 2, -0.11 |
| 196.7 | A | 0, -0.01 |
| 200.4 | A | 1, -0.06 |
| 209.0 | A | 56, -2.34 |
| 211.5 | A | 64, -2.74 |
| 213.9 | A | 63, -2.71 |
| 217.4 | A | 65, -2.88 |
| 280.9 | A | 82, -4.76 |
| 283.0 | A | 83, -4.84 |
| 284.0 | A | 83, -4.84 |
| 286.3 | A | 82, -4.87 |

For a small change of mass, or a mode that the element dominates, and unless the mode mixes with a near one of its own symmetry, a shift is close to ω[√(1 − s(1 − m/m′)) − 1], where m and m′ are the two masses and s is the element's share of the kinetic energy. That is exact for a diatomic molecule, and for any mode to first order in the change of mass. For the mode at 286 cm⁻¹ (A) with ³⁷Cl that is 286.3 × [√(1 − 0.824 × 0.0410) − 1] = -4.88 cm⁻¹, against -4.87 from the whole matrix. The shifts are harmonic, and leave out the change of volume and the disorder of a mixture of isotopes.

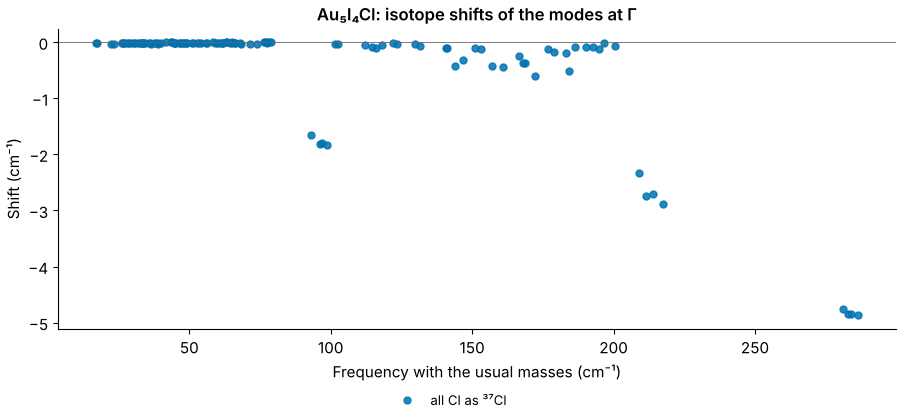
How far each real mode at Γ of ordering F1-128 (P1) moves when all atoms of one element are given another isotope's mass.
